# Local structure and the atoms' vibrations: LiAgH2O2, polymorph S2

The nominal charges in LiAgH2O2 are Li +1, Ag +1, H +1 and O -2.

The phonons here are calculated in the learned interatomic potential that was used for the structure search.

Total scattering and X-ray absorption fine structure see distances between atoms, blurred by vibration. Neighbours tend to move together, so the blur is less than their separate motions would give. For two atoms joined by the unit vector d, the mean square relative displacement is σ² = d·U₁·d + d·U₂·d − 2⟨(d·u₁)(d·u₂)⟩, where U is an atom's own mean square displacement and the last term is summed over all the phonons with their phases.

## Polymorph S2

The phonons are the learned potential's, from a supercell of 528 atoms and a mesh of 10×8×8 wave vectors. Distances are those of its static structure, with no thermal expansion.

### Near contacts

Each row is a set of contacts that symmetry makes equal, in the first shell of its two elements. Two elements are listed if their shortest distance is within 1.25 times the larger of their nearest-neighbour distances. A shell ends at the widest gap in their distances that begins within 1.35 times the shortest. σ² is in Å². The last column is the share of the two atoms' separate motion at 300 K that their moving together removes.

| Pair | Length (Å) | In the primitive cell | σ² at 20 K | σ² at 100 K | σ² at 200 K | σ² at 300 K | σ² at 450 K | σ² at 600 K | Correlation |
| --- | --- | --- | --- | --- | --- | --- | --- | --- | --- |
| Li–H | 2.268 | 4 | 0.0200 | 0.0202 | 0.0213 | 0.0231 | 0.0269 | 0.0317 | 47% |
| Li–H | 2.302 | 4 | 0.0217 | 0.0222 | 0.0240 | 0.0268 | 0.0324 | 0.0388 | 45% |
| Li–H | 2.441 | 4 | 0.0236 | 0.0240 | 0.0257 | 0.0290 | 0.0357 | 0.0435 | 44% |
| Li–H | 2.627 | 4 | 0.0187 | 0.0202 | 0.0239 | 0.0286 | 0.0365 | 0.0452 | 22% |
| Li–H | 2.649 | 4 | 0.0305 | 0.0336 | 0.0416 | 0.0518 | 0.0691 | 0.0876 | 15% |
| Li–H | 2.679 | 4 | 0.0153 | 0.0157 | 0.0170 | 0.0191 | 0.0231 | 0.0277 | 50% |
| Li–H | 2.945 | 4 | 0.0292 | 0.0325 | 0.0397 | 0.0487 | 0.0642 | 0.0809 | 12% |
| H–O | 0.966 | 4 | 0.0048 | 0.0048 | 0.0048 | 0.0048 | 0.0048 | 0.0048 | 87% |
| H–O | 0.975 | 4 | 0.0050 | 0.0050 | 0.0050 | 0.0051 | 0.0051 | 0.0051 | 85% |
| Ag–H | 2.472 | 4 | 0.0155 | 0.0156 | 0.0160 | 0.0168 | 0.0189 | 0.0217 | 56% |
| Ag–H | 2.492 | 4 | 0.0138 | 0.0139 | 0.0144 | 0.0152 | 0.0170 | 0.0193 | 53% |
| Ag–H | 2.754 | 4 | 0.0174 | 0.0190 | 0.0227 | 0.0271 | 0.0344 | 0.0424 | 26% |
| Ag–H | 3.108 | 4 | 0.0219 | 0.0266 | 0.0358 | 0.0460 | 0.0625 | 0.0798 | 8% |
| Ag–H | 3.166 | 4 | 0.0229 | 0.0265 | 0.0329 | 0.0403 | 0.0524 | 0.0655 | 16% |
| Ag–H | 3.199 | 4 | 0.0251 | 0.0289 | 0.0361 | 0.0447 | 0.0591 | 0.0745 | 10% |
| Li–O | 1.897 | 4 | 0.0069 | 0.0070 | 0.0077 | 0.0089 | 0.0113 | 0.0141 | 69% |
| Li–O | 1.953 | 4 | 0.0079 | 0.0081 | 0.0090 | 0.0108 | 0.0141 | 0.0177 | 69% |
| Li–O | 1.980 | 4 | 0.0086 | 0.0087 | 0.0098 | 0.0119 | 0.0157 | 0.0199 | 61% |
| Li–O | 1.981 | 4 | 0.0080 | 0.0083 | 0.0095 | 0.0115 | 0.0152 | 0.0192 | 55% |
| Ag–O | 2.080 | 4 | 0.0027 | 0.0027 | 0.0030 | 0.0035 | 0.0045 | 0.0057 | 84% |
| Ag–O | 2.095 | 4 | 0.0027 | 0.0027 | 0.0030 | 0.0036 | 0.0047 | 0.0059 | 83% |

Where a shell is narrow, a measurement sees its thermal σ² and the static variance of its lengths added together. By kind, and split at any gap of over 0.2 Å, these are:

| Pair | Contacts in the primitive cell | Mean length (Å) | Static variance (Å²) | Thermal σ² at 20 K (Å²) | At 300 K | Range of lengths (Å) | Range of σ² at 300 K |
| --- | --- | --- | --- | --- | --- | --- | --- |
| Li–H from 2.27 Å | 24 | 2.494 | 0.0278 | 0.0216 | 0.0297 | 2.268 to 2.679 | 0.0191 to 0.0518 |
| Li–H from 2.94 Å | 4 | 2.945 | 0.0000 | 0.0292 | 0.0487 | 2.945 to 2.945 | 0.0487 to 0.0487 |
| H–O | 8 | 0.970 | 0.0000 | 0.0049 | 0.0049 | 0.966 to 0.975 | 0.0048 to 0.0051 |
| Ag–H from 2.47 Å | 8 | 2.482 | 0.0001 | 0.0146 | 0.0160 | 2.472 to 2.492 | 0.0152 to 0.0168 |
| Ag–H from 2.75 Å | 4 | 2.754 | 0.0000 | 0.0174 | 0.0271 | 2.754 to 2.754 | 0.0271 to 0.0271 |
| Ag–H from 3.11 Å | 12 | 3.158 | 0.0014 | 0.0233 | 0.0437 | 3.108 to 3.199 | 0.0403 to 0.0460 |
| Li–O | 16 | 1.953 | 0.0012 | 0.0078 | 0.0108 | 1.897 to 1.981 | 0.0089 to 0.0119 |
| Ag–O | 8 | 2.088 | 0.0001 | 0.0027 | 0.0036 | 2.080 to 2.095 | 0.0035 to 0.0036 |

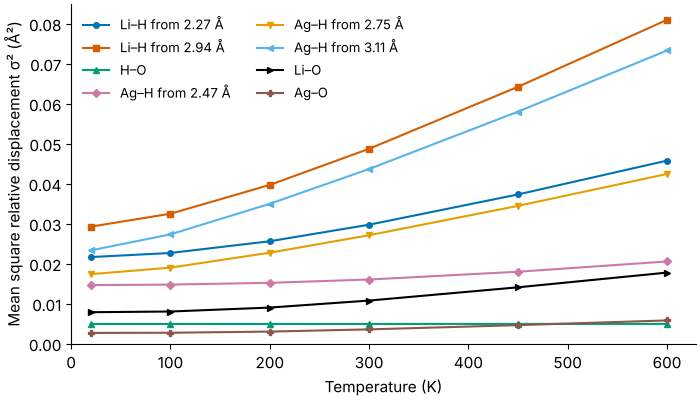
The mean σ² of each kind of near contact in S2. A stiff bond has a small value that rises slowly.

### Pair distribution

Every pair within 13.5 Å adds a Gaussian of variance σ² at its distance. With ρᵢⱼ(r) the pairs of two elements per Å and per atom, each counted from both of its atoms, ρ the atoms per Å³ and w an element's weight, G(r) = Σ wᵢ·wⱼ·ρᵢⱼ(r)/(⟨w⟩²·r) − 4πr·ρ. Here ρ = 1/9.425. For X-rays w is taken as the atomic number, and for neutrons it is the natural element's scattering length in pymatgen's table. That length is negative for H and Li, whose pairs with the other elements give negative peaks. At 300 K, in 1/Å²:

| r (Å) | X-rays | neutrons |
| --- | --- | --- |
| 1.20 | −1.60 | −1.78 |
| 1.30 | −1.73 | −1.73 |
| 1.40 | −1.87 | −1.86 |
| 1.50 | −2.00 | −2.08 |
| 1.60 | −2.12 | −2.82 |
| 1.70 | −2.21 | −5.38 |
| 1.80 | −2.17 | −12.27 |
| 1.90 | −2.01 | −19.82 |
| 2.00 | 0.05 | −3.31 |
| 2.10 | 3.45 | 30.16 |
| 2.20 | −1.81 | 3.36 |
| 2.30 | −2.87 | −4.48 |
| 2.40 | −2.86 | −10.07 |
| 2.50 | −2.90 | −13.98 |
| 2.60 | −2.99 | −13.29 |
| 2.70 | −2.51 | −10.38 |
| 2.80 | −0.03 | −5.17 |
| 2.90 | 4.87 | 4.54 |
| 3.00 | 8.66 | 15.28 |
| 3.10 | 8.73 | 19.37 |
| 3.20 | 7.15 | 19.53 |
| 3.30 | 5.36 | 20.91 |
| 3.40 | 3.13 | 19.63 |
| 3.50 | 1.04 | 14.97 |
| 3.60 | 0.08 | 12.26 |
| 3.70 | −0.06 | 10.59 |
| 3.80 | −0.45 | 4.68 |
| 3.90 | −1.20 | −3.99 |
| 4.00 | −1.71 | −8.20 |
| 4.10 | −2.17 | −5.56 |
| 4.20 | −3.09 | −6.74 |
| 4.30 | −4.16 | −16.04 |
| 4.40 | −4.74 | −22.22 |
| 4.50 | −4.84 | −24.65 |
| 4.60 | −4.63 | −23.99 |
| 4.70 | −4.26 | −21.11 |
| 4.80 | −3.73 | −17.11 |
| 4.90 | −2.30 | −9.19 |
| 5.00 | −0.13 | 1.85 |
| 5.10 | 1.32 | 8.92 |
| 5.20 | 1.66 | 9.67 |
| 5.30 | 1.53 | 7.25 |
| 5.40 | 1.22 | 5.27 |
| 5.50 | 0.94 | 6.24 |
| 5.60 | 0.88 | 8.55 |
| 5.70 | 0.92 | 8.35 |
| 5.80 | 0.93 | 6.08 |
| 5.90 | 0.69 | 4.43 |
| 6.00 | −0.13 | 2.83 |
| 6.10 | −0.88 | 1.52 |
| 6.20 | −0.50 | 3.35 |
| 6.30 | 0.68 | 7.74 |
| 6.40 | 1.40 | 9.99 |
| 6.50 | 1.14 | 7.12 |
| 6.60 | 0.32 | 0.70 |
| 6.70 | −0.69 | −5.33 |
| 6.80 | −0.92 | −6.32 |
| 6.90 | 0.31 | −1.71 |
| 7.00 | 1.11 | 1.25 |
| 7.10 | −0.45 | −4.56 |
| 7.20 | −3.27 | −16.12 |
| 7.30 | −4.90 | −23.93 |
| 7.40 | −4.66 | −23.79 |
| 7.50 | −3.64 | −18.38 |
| 7.60 | −2.38 | −10.79 |
| 7.70 | −0.34 | −2.36 |
| 7.80 | 2.46 | 5.05 |
| 7.90 | 4.63 | 9.45 |
| 8.00 | 5.04 | 11.66 |

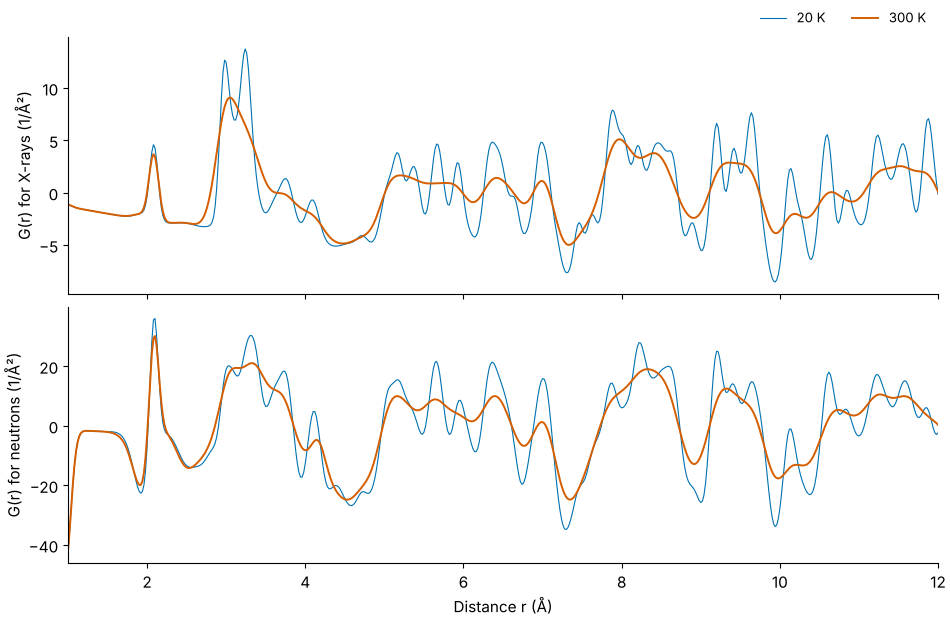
The reduced pair distribution function of S2 at 20 and 300 K, weighted for X-rays and for neutrons. The peaks' widths come from harmonic vibration alone, with no instrument's blur.

### Kinetic energies and isotopes

An atom's kinetic energy K is half of its share of every mode's energy, and its mean force constant is its mass times its mean square angular frequency. K exceeds the classical 3kT/2 by an amount that, when hot, goes as the force constant over the mass, so among one element's sites the stiffest draws the heavy isotopes most. Modes too soft to count elsewhere are given their classical energy here. For a nominal isotope one unit heavier than the element's mean mass m, whether or not it has one, ln β = (K/kT − 3/2)/(m + 1), to first order in the mass. For the first site below at 300 K that is (160.269/25.852 − 1.5)/(1.01 + 1) = 2340.38×10⁻³. Between two phases at equilibrium the difference of their 1000 ln β is the vibrational part of the fractionation, per thousand. In the heaviest elements the nucleus's size matters more.

| Element | Atoms | Nearest neighbour (Å) | K at 20 K (meV) | K at 300 K | K at 600 K | Force constant (N/m) | 1000 ln β at 300 K | At 600 K |
| --- | --- | --- | --- | --- | --- | --- | --- | --- |
| H | 4 | 0.966 | 156.437 | 160.269 | 176.731 | 285 | 2340.38 | 955.25 |
| H | 4 | 0.975 | 161.592 | 163.680 | 176.861 | 268 | 2406.09 | 956.50 |
| Li | 4 | 1.897 | 39.742 | 52.388 | 84.835 | 82 | 66.31 | 17.73 |
| O | 4 | 0.975 | 36.592 | 53.707 | 87.500 | 365 | 33.97 | 11.31 |
| O | 4 | 0.966 | 36.222 | 53.480 | 87.417 | 374 | 33.45 | 11.22 |
| Ag | 4 | 2.080 | 10.192 | 40.401 | 78.407 | 148 | 0.58 | 0.15 |

## Limits

As a test, six supercells were drawn from the harmonic phonons' own distribution of displacements, with zero-point motion. This is the rms force that the harmonic constants miss in them, as a share of the whole, at the first of 100, 300 and 600 K where it passes 40%. A large share need not shift an element's mean frequency much.

| T (K) | All atoms of S2 | H | Li | O | Ag |
| --- | --- | --- | --- | --- | --- |
| 100 | 48% | 49% | 30% | 48% | 21% |

The motion is harmonic, so the peaks are symmetric. These values have no error bar of their own. In S2 48% of the rms force at 100 K isn't harmonic, so its values at that temperature and above are rough. No separate long-range electric term is added to the phonons, so the splitting of longitudinal from transverse optical modes is missing at Γ and rough near it. A shell ends at the widest gap in its distances that begins within 1.35 times the shortest. For loose contacts a small change of structure can move that end far, so their counts and means can't be compared between polymorphs. The Li–H contacts stop at 2.945 Å, and the next is at 3.289 Å. The Ag–H contacts stop at 3.199 Å, and the next is at 3.776 Å. Hydrogen's ln β is rough, since it is first order in a mass that doubles.
